# Raman spectrum: TaTlRuO5, polymorph S9

The nominal charges in TaTlRuO5 are Ta +5, Tl +1, Ru +4 and O -2.

## The Raman tensors

A vibration scatters light if it changes the polarisability. The modes are from r²SCAN+rVV10 with a Hubbard U of 3.64 eV on Ru. Each allowed mode was frozen in, by 0.03 Å for the atom that moves most and in both senses, and ε∞ was calculated for both in HSE06, in our DFT code, on a mesh of 6×3×2 k-points. The slope of the polarisability is V/4π times that of ε∞, and was averaged over the symmetry. This took the place of third-order perturbation theory, which was used only without spin.

The log of the vibrations tells of the spins and the U.

Our DFT code returned these values of ε∞, as xx, yy, zz, yz, xz and xy, with the normal coordinate Q in Å √amu:

| cm⁻¹ | Symmetry | Q | At +Q | At −Q |
| --- | --- | --- | --- | --- |
| 40.0 | B1g | 0.8963 | 9.248732 8.478725 7.534689 0.000000 -0.000002 -0.007573 | 9.248713 8.478716 7.534683 0.000000 0.000005 0.007573 |
| 44.1 | B3g | 0.8585 | 9.248645 8.479294 7.534921 0.016174 0.000000 0.000000 | 9.248640 8.479293 7.534919 -0.016174 -0.000015 0.000000 |
| 47.2 | Ag | 1.1942 | 9.197242 8.477636 7.561532 0.000000 -0.000006 0.000000 | 9.302234 8.479922 7.505348 0.000000 0.000022 0.000000 |
| 63.7 | B2g | 0.8847 | 9.251764 8.478632 7.533227 0.000000 -0.006237 0.000000 | 9.251764 8.478632 7.533227 0.000000 0.006237 0.000000 |
| 70.5 | B1g | 1.0505 | 9.247042 8.477123 7.532601 0.000000 -0.000004 0.002585 | 9.247030 8.477114 7.532593 0.000000 0.000024 -0.002584 |
| 78.3 | B2g | 0.9159 | 9.250178 8.481288 7.531953 0.000000 0.013138 0.000000 | 9.250178 8.481288 7.531953 0.000000 -0.013138 0.000000 |
| 78.3 | Ag | 1.0331 | 9.223121 8.540179 7.546000 0.000000 -0.000006 0.000000 | 9.286593 8.426180 7.522629 0.000000 0.000002 0.000000 |
| 91.7 | B3g | 0.8508 | 9.246732 8.477367 7.530999 -0.043197 -0.000005 0.000000 | 9.246728 8.477364 7.530997 0.043197 -0.000006 0.000000 |
| 100.5 | Ag | 0.9930 | 9.288579 8.535403 7.502824 0.000000 0.000004 0.000000 | 9.217120 8.435535 7.566033 0.000000 -0.000016 0.000000 |
| 116.0 | B2g | 0.9145 | 9.254184 8.483971 7.535147 0.000000 -0.074028 0.000000 | 9.254184 8.483970 7.535147 0.000000 0.074028 0.000000 |
| 124.4 | B1g | 0.8315 | 9.246760 8.472994 7.532948 -0.000001 0.000007 0.028412 | 9.246758 8.472995 7.532949 0.000000 -0.000003 -0.028412 |
| 136.2 | B3g | 0.6714 | 9.251037 8.477212 7.529734 -0.003197 -0.000001 -0.000001 | 9.251029 8.477210 7.529732 0.003197 0.000003 0.000001 |
| 146.7 | Ag | 0.9787 | 9.237154 8.488583 7.504678 0.000000 0.000005 0.000000 | 9.251022 8.466153 7.554327 0.000000 0.000020 0.000000 |
| 168.2 | B2g | 1.0162 | 9.259890 8.486283 7.540691 0.000000 0.087658 0.000000 | 9.259890 8.486283 7.540691 0.000000 -0.087658 0.000000 |
| 199.4 | Ag | 0.8576 | 9.228537 8.482873 7.510624 0.000000 -0.000018 0.000000 | 9.279558 8.481774 7.566046 0.000000 0.000010 0.000000 |
| 215.9 | Ag | 0.7827 | 9.113762 8.459349 7.522343 0.000000 0.000001 0.000000 | 9.402571 8.505100 7.549801 0.000000 -0.000015 0.000000 |
| 236.8 | B2g | 0.6312 | 9.261324 8.486566 7.544995 0.000000 0.013246 0.000000 | 9.261322 8.486567 7.544996 0.000000 -0.013253 0.000000 |
| 270.8 | B2g | 0.4363 | 9.257880 8.477589 7.535581 0.000000 -0.014294 0.000000 | 9.257879 8.477588 7.535581 0.000000 0.014294 0.000000 |
| 285.9 | B3g | 0.2405 | 9.246486 8.480290 7.535126 0.068887 -0.000016 0.000000 | 9.246497 8.480297 7.535131 -0.068887 0.000005 0.000000 |
| 291.5 | B2g | 0.4226 | 9.255901 8.480713 7.537019 0.000000 0.079255 0.000000 | 9.255901 8.480713 7.537019 0.000000 -0.079255 0.000000 |
| 295.3 | Ag | 0.3298 | 9.451740 8.386689 7.442687 0.000000 0.000017 0.000000 | 9.072678 8.587108 7.633015 0.000000 0.000014 0.000000 |
| 321.6 | Ag | 0.3559 | 9.204015 8.423823 7.496121 0.000000 -0.000013 0.000000 | 9.299170 8.541174 7.577160 0.000000 0.000012 0.000000 |
| 325.0 | B2g | 0.3598 | 9.252632 8.481471 7.537090 0.000000 0.016588 0.000000 | 9.252632 8.481471 7.537090 0.000000 -0.016588 0.000000 |
| 327.6 | Ag | 0.3737 | 9.273258 8.437824 7.512921 0.000000 -0.000027 0.000000 | 9.138298 8.505252 7.537645 0.000000 0.000003 0.000000 |
| 332.3 | B1g | 0.2537 | 9.250908 8.479011 7.530667 0.000000 0.000002 -0.020268 | 9.250919 8.479021 7.530674 0.000000 -0.000011 0.020268 |
| 412.4 | B2g | 0.4426 | 9.253448 8.479406 7.536034 0.000000 -0.041576 0.000000 | 9.253448 8.479406 7.536034 0.000000 0.041577 0.000000 |
| 419.7 | Ag | 0.3683 | 9.250341 8.432077 7.423598 0.000000 0.000005 0.000000 | 9.258993 8.536102 7.657756 0.000000 0.000012 0.000000 |
| 427.6 | B3g | 0.3088 | 9.246917 8.476345 7.532875 -0.023649 -0.000008 0.000000 | 9.246911 8.476334 7.532867 0.023649 0.000006 0.000000 |
| 432.5 | Ag | 0.3856 | 9.278111 8.309739 7.292949 0.000000 -0.000004 0.000000 | 9.245710 8.697624 7.834007 0.000000 -0.000002 0.000000 |
| 434.4 | B1g | 0.2825 | 9.249425 8.478602 7.533366 0.000000 0.000013 -0.018580 | 9.249428 8.478614 7.533373 0.000000 -0.000008 0.018580 |
| 437.5 | B2g | 0.4400 | 9.258578 8.483180 7.539948 0.000000 0.067516 0.000000 | 9.258579 8.483180 7.539949 0.000000 -0.067517 0.000000 |
| 461.6 | B2g | 0.4605 | 9.317064 8.504917 7.571697 0.000000 -0.001907 0.000000 | 9.317064 8.504917 7.571697 0.000000 0.001907 0.000000 |
| 483.0 | B3g | 0.3883 | 9.243267 8.471822 7.531566 -0.021097 -0.000002 0.000000 | 9.243282 8.471819 7.531567 0.021097 0.000001 0.000000 |
| 490.7 | B1g | 0.3061 | 9.249744 8.478495 7.533485 0.000000 -0.000003 0.031659 | 9.249746 8.478491 7.533484 0.000000 0.000002 -0.031659 |
| 496.3 | Ag | 0.2632 | 9.170601 8.455838 7.492496 0.000000 -0.000008 0.000000 | 9.162856 8.462183 7.532464 0.000000 -0.000027 0.000000 |
| 515.6 | B1g | 0.3487 | 9.245291 8.467687 7.530696 0.000000 -0.000003 -0.017344 | 9.245286 8.467683 7.530694 -0.000001 -0.000022 0.017344 |
| 524.2 | B3g | 0.3711 | 9.250928 8.481579 7.533054 0.000422 0.000024 0.000001 | 9.250934 8.481581 7.533056 -0.000422 -0.000005 0.000000 |
| 549.7 | Ag | 0.2851 | 9.269136 8.486065 7.533963 0.000000 0.000008 0.000000 | 9.227725 8.473596 7.532906 0.000000 0.000000 0.000000 |
| 554.1 | B2g | 0.2666 | 9.248028 8.479317 7.533747 0.000000 0.013507 0.000000 | 9.248028 8.479317 7.533747 0.000000 -0.013506 0.000000 |
| 595.3 | Ag | 0.3720 | 9.161144 8.463696 7.516206 0.000000 0.000006 0.000000 | 9.349186 8.507214 7.552297 0.000000 0.000012 0.000000 |
| 605.5 | B2g | 0.3735 | 9.242649 8.485024 7.530749 0.000000 -0.060396 0.000000 | 9.242654 8.485031 7.530755 0.000000 0.060405 0.000000 |
| 641.2 | B2g | 0.3146 | 9.259934 8.487732 7.542799 0.000000 0.016476 0.000000 | 9.259931 8.487730 7.542797 0.000000 -0.016476 0.000000 |
| 641.3 | Ag | 0.3167 | 9.096536 8.421496 7.415426 0.000000 -0.000004 0.000000 | 9.422117 8.550879 7.669422 0.000000 -0.000025 0.000000 |
| 644.0 | B1g | 0.3203 | 9.246454 8.477233 7.530956 0.000000 -0.000016 -0.056925 | 9.246475 8.477250 7.530967 0.000000 -0.000018 0.056926 |
| 647.0 | B3g | 0.3206 | 9.244429 8.476305 7.530430 0.030296 0.000002 0.000000 | 9.244439 8.476306 7.530431 -0.030296 0.000011 0.000000 |
| 708.9 | Ag | 0.3517 | 9.429843 8.541176 7.630787 0.000000 -0.000010 0.000000 | 9.098879 8.445453 7.472075 0.000000 0.000008 0.000000 |
| 721.5 | B2g | 0.3604 | 9.272213 8.510253 7.569258 0.000000 -0.008297 0.000000 | 9.272201 8.510253 7.569253 0.000000 0.008283 0.000000 |
| 769.3 | B2g | 0.2618 | 9.371434 8.507135 7.561141 0.000000 -0.149318 0.000000 | 9.371434 8.507135 7.561141 0.000000 0.149318 0.000000 |

The mean of a mode's two senses misses the relaxed cell's ε∞ by up to 0.209, mostly because these runs sample the k-points differently. What the two senses share cancels in their difference.

So the Raman tensors, in Å²/√amu, are as follows, with one for each partner of a degenerate mode.

| cm⁻¹ | Symmetry | xx | yy | zz | yz | xz | xy |
| --- | --- | --- | --- | --- | --- | --- | --- |
| 40.0 | B1g | 0.000 | 0.000 | 0.000 | 0.000 | 0.000 | -0.257 |
| 44.1 | B3g | 0.000 | 0.000 | 0.000 | 0.574 | 0.000 | 0.000 |
| 47.2 | Ag | -1.340 | -0.029 | 0.717 | 0.000 | 0.000 | 0.000 |
| 63.7 | B2g | 0.000 | 0.000 | 0.000 | 0.000 | -0.215 | 0.000 |
| 70.5 | B1g | 0.000 | 0.000 | 0.000 | 0.000 | 0.000 | 0.075 |
| 78.3 | B2g | 0.000 | 0.000 | 0.000 | 0.000 | 0.437 | 0.000 |
| 78.3 | Ag | -0.936 | 1.682 | 0.345 | 0.000 | 0.000 | 0.000 |
| 91.7 | B3g | 0.000 | 0.000 | 0.000 | -1.547 | 0.000 | 0.000 |
| 100.5 | Ag | 1.097 | 1.533 | -0.970 | 0.000 | 0.000 | 0.000 |
| 116.0 | B2g | 0.000 | 0.000 | 0.000 | 0.000 | -2.467 | 0.000 |
| 124.4 | B1g | 0.000 | 0.000 | 0.000 | 0.000 | 0.000 | 1.041 |
| 136.2 | B3g | 0.000 | 0.000 | 0.000 | -0.145 | 0.000 | 0.000 |
| 146.7 | Ag | -0.216 | 0.349 | -0.773 | 0.000 | 0.000 | 0.000 |
| 168.2 | B2g | 0.000 | 0.000 | 0.000 | 0.000 | 2.629 | 0.000 |
| 199.4 | Ag | -0.907 | 0.020 | -0.985 | 0.000 | 0.000 | 0.000 |
| 215.9 | Ag | -5.623 | -0.891 | -0.535 | 0.000 | 0.000 | 0.000 |
| 236.8 | B2g | 0.000 | 0.000 | 0.000 | 0.000 | 0.640 | 0.000 |
| 270.8 | B2g | 0.000 | 0.000 | 0.000 | 0.000 | -0.999 | 0.000 |
| 285.9 | B3g | 0.000 | 0.000 | 0.000 | 8.730 | 0.000 | 0.000 |
| 291.5 | B2g | 0.000 | 0.000 | 0.000 | 0.000 | 5.715 | 0.000 |
| 295.3 | Ag | 17.517 | -9.262 | -8.795 | 0.000 | 0.000 | 0.000 |
| 321.6 | Ag | -4.074 | -5.025 | -3.470 | 0.000 | 0.000 | 0.000 |
| 325.0 | B2g | 0.000 | 0.000 | 0.000 | 0.000 | 1.405 | 0.000 |
| 327.6 | Ag | 5.504 | -2.750 | -1.008 | 0.000 | 0.000 | 0.000 |
| 332.3 | B1g | 0.000 | 0.000 | 0.000 | 0.000 | 0.000 | -2.436 |
| 412.4 | B2g | 0.000 | 0.000 | 0.000 | 0.000 | -2.862 | 0.000 |
| 419.7 | Ag | -0.358 | -4.304 | -9.688 | 0.000 | 0.000 | 0.000 |
| 427.6 | B3g | 0.000 | 0.000 | 0.000 | -2.334 | 0.000 | 0.000 |
| 432.5 | Ag | 1.280 | -15.328 | -21.381 | 0.000 | 0.000 | 0.000 |
| 434.4 | B1g | 0.000 | 0.000 | 0.000 | 0.000 | 0.000 | -2.002 |
| 437.5 | B2g | 0.000 | 0.000 | 0.000 | 0.000 | 4.676 | 0.000 |
| 461.6 | B2g | 0.000 | 0.000 | 0.000 | 0.000 | -0.126 | 0.000 |
| 483.0 | B3g | 0.000 | 0.000 | 0.000 | -1.656 | 0.000 | 0.000 |
| 490.7 | B1g | 0.000 | 0.000 | 0.000 | 0.000 | 0.000 | 3.151 |
| 496.3 | Ag | 0.448 | -0.367 | -2.314 | 0.000 | 0.000 | 0.000 |
| 515.6 | B1g | 0.000 | 0.000 | 0.000 | 0.000 | 0.000 | -1.517 |
| 524.2 | B3g | 0.000 | 0.000 | 0.000 | 0.035 | 0.000 | 0.000 |
| 549.7 | Ag | 2.214 | 0.667 | 0.056 | 0.000 | 0.000 | 0.000 |
| 554.1 | B2g | 0.000 | 0.000 | 0.000 | 0.000 | 1.543 | 0.000 |
| 595.3 | Ag | -7.703 | -1.783 | -1.479 | 0.000 | 0.000 | 0.000 |
| 605.5 | B2g | 0.000 | 0.000 | 0.000 | 0.000 | -4.933 | 0.000 |
| 641.2 | B2g | 0.000 | 0.000 | 0.000 | 0.000 | 1.596 | 0.000 |
| 641.3 | Ag | -15.666 | -6.226 | -12.222 | 0.000 | 0.000 | 0.000 |
| 644.0 | B1g | 0.000 | 0.000 | 0.000 | 0.000 | 0.000 | -5.418 |
| 647.0 | B3g | 0.000 | 0.000 | 0.000 | 2.880 | 0.000 | 0.000 |
| 708.9 | Ag | 14.342 | 4.148 | 6.878 | 0.000 | 0.000 | 0.000 |
| 721.5 | B2g | 0.000 | 0.000 | 0.000 | 0.000 | -0.701 | 0.000 |
| 769.3 | B2g | 0.000 | 0.000 | 0.000 | 0.000 | -17.391 | 0.000 |

## The lines of a powder

A powder sees only a tensor's mean a and its anisotropy γ, summed in squares over any partners. The activity, here for each primitive cell, is 45a² + 7γ², and the depolarisation ratio is 3γ²/(45a² + 4γ²), which is 0.75 unless the mode keeps the whole symmetry. For the strongest line, at 433 cm⁻¹ (Ag), a² = 139.4638 and γ² = 413.0032 Å⁴/amu, so 45a² + 7γ² = 9166.89. A line's area is the activity times (ν₀ − ν)⁴ (n + 1)/ν, where ν₀ is the laser's 18,797 cm⁻¹ and n is the mode's occupation, here 0.144 at 300 K. As the share of the light that is sent straight back, this line's is 4203 × 10⁻⁹ per cm and steradian.

| cm⁻¹ | Symmetry | a² | γ² | Activity (Å⁴/amu) | Depolarisation | Area (strongest = 100) | Kinetic energy and motion |
| --- | --- | --- | --- | --- | --- | --- | --- |
| 40.0 | B1g | 0 | 0.199 | 1.39 | 0.75 | 0.9 | Tl 92% |
| 44.1 | B3g | 0 | 0.989 | 6.92 | 0.75 | 3.7 | Tl 100% |
| 47.2 | Ag | 0.0472 | 3.25 | 24.9 | 0.64 | 11.7 | Tl 51%, Ru 24% |
| 63.7 | B2g | 0 | 0.138 | 0.968 | 0.75 | 0.3 | Tl 94% |
| 70.5 | B1g | 0 | 0.0169 | 0.119 | 0.75 | 0.0 | Ta 59%, Ru 22% |
| 78.3 | B2g | 0 | 0.574 | 4.02 | 0.75 | 0.7 | Tl 88% |
| 78.3 | Ag | 0.132 | 5.14 | 41.9 | 0.58 | 7.6 | Tl 69%, Ru 17% |
| 91.7 | B3g | 0 | 7.18 | 50.3 | 0.75 | 6.8 | Ta 90% |
| 100.5 | Ag | 0.306 | 5.36 | 51.3 | 0.46 | 5.9 | Tl 75%, Ru 18% |
| 116.0 | B2g | 0 | 18.3 | 128 | 0.75 | 11.4 | Ta 58%, Ru 22%, O 16% |
| 124.4 | B1g | 0 | 3.25 | 22.8 | 0.75 | 1.8 | Ru 53%, Ta 34% |
| 136.2 | B3g | 0 | 0.0631 | 0.442 | 0.75 | 0.0 | Ru 81% |
| 146.7 | Ag | 0.0455 | 0.945 | 8.66 | 0.49 | 0.5 | Ta 57%, Ru 28% |
| 168.2 | B2g | 0 | 20.7 | 145 | 0.75 | 6.8 | Ta 57%, O 19%, Ru 16% |
| 199.4 | Ag | 0.389 | 0.936 | 24.1 | 0.13 | 0.9 | Ta 67%, Ru 18% |
| 215.9 | Ag | 5.52 | 24.2 | 418 | 0.21 | 13.0 | Ru 40%, O 29%, Ta 29% |
| 236.8 | B2g | 0 | 1.23 | 8.59 | 0.75 | 0.2 | Ru 37%, Ta 35%, O 23% |
| 270.8 | B2g | 0 | 2.99 | 21.0 | 0.75 | 0.5 | O 44%, Ru 41% |
| 285.9 | B3g | 0 | 229 | 1600 | 0.75 | 32.0 | O 100% |
| 291.5 | B2g | 0 | 98.0 | 686 | 0.75 | 13.3 | O 76% |
| 295.3 | Ag | 0.0324 | 705 | 4935 | 0.75 | 93.8 | O 94% |
| 321.6 | Ag | 17.6 | 1.84 | 803 | 0.01 | 13.4 | O 78% |
| 325.0 | B2g | 0 | 5.92 | 41.4 | 0.75 | 0.7 | O 77%, Ru 22% |
| 327.6 | Ag | 0.339 | 56.8 | 413 | 0.70 | 6.7 | O 74%, Ru 22% |
| 332.3 | B1g | 0 | 17.8 | 125 | 0.75 | 2.0 | O 90% |
| 412.4 | B2g | 0 | 24.6 | 172 | 0.75 | 2.0 | O 95% |
| 419.7 | Ag | 22.9 | 65.8 | 1490 | 0.15 | 17.0 | O 91%; stretches Ta–O |
| 427.6 | B3g | 0 | 16.3 | 114 | 0.75 | 1.3 | O 93%; stretches Ta–O and Ru–O |
| 432.5 | Ag | 139 | 413 | 9167 | 0.16 | 100.0 | O 99% |
| 434.4 | B1g | 0 | 12.0 | 84.2 | 0.75 | 0.9 | O 99%; stretches Ta–O |
| 437.5 | B2g | 0 | 65.6 | 459 | 0.75 | 4.9 | O 95% |
| 461.6 | B2g | 0 | 0.0475 | 0.332 | 0.75 | 0.0 | O 64%, Ru 36% |
| 483.0 | B3g | 0 | 8.23 | 57.6 | 0.75 | 0.5 | O 93%; stretches Ru–O and Ta–O |
| 490.7 | B1g | 0 | 29.8 | 208 | 0.75 | 1.9 | O 98%; stretches Ru–O |
| 496.3 | Ag | 0.554 | 6.04 | 67.2 | 0.37 | 0.6 | O 95%; stretches Ru–O |
| 515.6 | B1g | 0 | 6.90 | 48.3 | 0.75 | 0.4 | O 90%; stretches Ru–O |
| 524.2 | B3g | 0 | 0.0037 | 0.0258 | 0.75 | 0.0 | O 98%; stretches Ru–O |
| 549.7 | Ag | 0.958 | 3.71 | 69.1 | 0.19 | 0.5 | O 98%; stretches Ta–O |
| 554.1 | B2g | 0 | 7.14 | 50.0 | 0.75 | 0.4 | O 99%; stretches Ta–O |
| 595.3 | Ag | 13.4 | 36.9 | 860 | 0.15 | 6.1 | O 92%; stretches Ta–O and Ru–O |
| 605.5 | B2g | 0 | 73.0 | 511 | 0.75 | 3.5 | O 99%; stretches Ta–O and Ru–O |
| 641.2 | B2g | 0 | 7.64 | 53.5 | 0.75 | 0.3 | O 98%; stretches Ta–O |
| 641.3 | Ag | 129 | 68.5 | 6298 | 0.03 | 40.6 | O 98%; stretches Ta–O |
| 644.0 | B1g | 0 | 88.1 | 616 | 0.75 | 3.9 | O 97%; stretches Ta–O and Ru–O |
| 647.0 | B3g | 0 | 24.9 | 174 | 0.75 | 1.1 | O 97%; stretches Ta–O and Ru–O |
| 708.9 | Ag | 71.5 | 83.5 | 3802 | 0.07 | 21.5 | O 98%; stretches Ta–O and Ru–O |
| 721.5 | B2g | 0 | 1.47 | 10.3 | 0.75 | 0.1 | O 92%; stretches Ta–O and Ru–O |
| 769.3 | B2g | 0 | 907 | 6351 | 0.75 | 32.4 | O 100%; stretches Ru–O |

The Raman tensors are static ones, which hold for a laser well below the crystal's electronic transitions. On its k-mesh, r²SCAN+rVV10+U gives a gap of 1.06 eV and a smallest direct gap of 1.38 eV. The HSE06 run for the field gives a gap of 0.96 eV on its own mesh. The laser's 2.33 eV is above every gap calculated here, so the crystal is likely to absorb the light and scatter it resonantly.

These gaps are only a guide to where absorption starts, since semilocal functionals tend to make gaps too small, a k-mesh can miss the band edges, and excitons are left out. The modes' frequencies and symmetries don't depend on the laser, but the strengths are those of scattering far from resonance, and a spectrum measured with this laser may have different ones.

A band gap doesn't give the energies of any transitions within the d shell of Ru, which can lie below it. One near the laser's energy could change the lines' strengths.

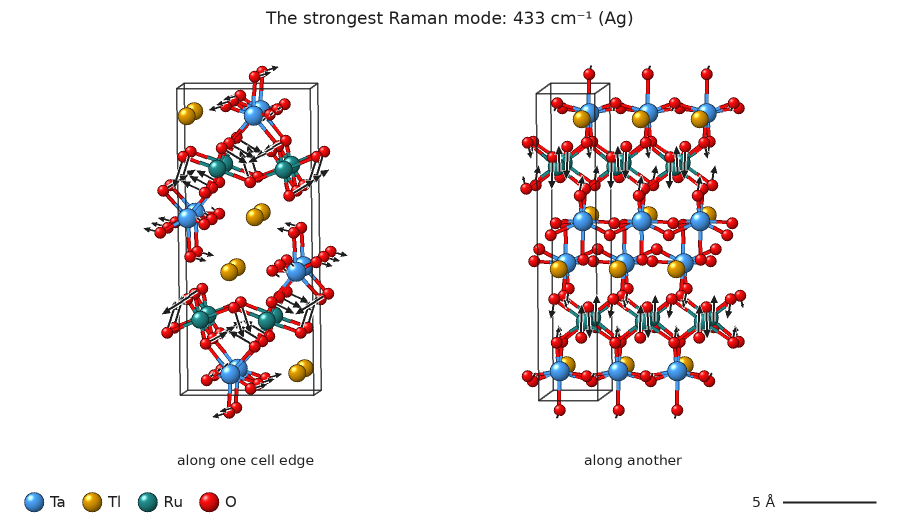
The strongest Raman mode of polymorph S9 of TaTlRuO5, at 433 cm⁻¹ (Ag). Its kinetic energy and motion: O 99%. The arrows give the atoms' displacements, much enlarged and seen along two edges of the cell. Those under 15% of the largest are left out.

With each line a Lorentzian of 6 cm⁻¹, an assumed width, the spectrum's peaks are as follows, in % of the tallest.

| cm⁻¹ | Height |
| --- | --- |
| 47 | 13.4 |
| 64 | 1.2 |
| 78 | 8.8 |
| 92 | 7.9 |
| 100 | 7.1 |
| 116 | 11.7 |
| 147 | 0.9 |
| 168 | 6.8 |
| 200 | 1.5 |
| 216 | 12.9 |
| 236 | 1.0 |
| 286 | 42.8 |
| 295 | 99.0 |
| 322 | 16.3 |
| 327 | 11.4 |
| 420 | 22.2 |
| 432 | 100.0 |
| 484 | 1.3 |
| 491 | 2.4 |
| 516 | 0.7 |
| 550 | 0.9 |
| 595 | 6.5 |
| 605 | 4.3 |
| 642 | 42.1 |
| 709 | 21.0 |
| 769 | 31.5 |

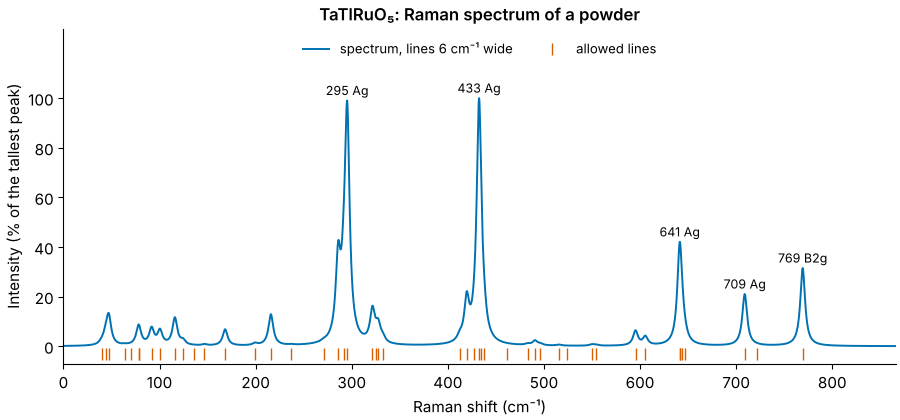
The Stokes Raman spectrum of a powder of polymorph S9 of TaTlRuO5, for a laser at 532 nm and 300 K, with resonance left out, with an assumed width of 6 cm⁻¹. The ticks mark every real line that symmetry allows.

## Error bars

Strong modes were repeated from a mesh of 9×4×2, which returned:

| cm⁻¹ | Symmetry | Q | At +Q | At −Q |
| --- | --- | --- | --- | --- |
| 432.5 | Ag | 0.3856 | 9.337626 8.467786 7.240932 0.000000 0.000000 0.000000 | 9.311606 8.934429 7.750548 0.000000 -0.000030 0.000000 |
| 295.3 | Ag | 0.3298 | 9.512400 8.564028 7.384550 0.000000 0.000011 0.000000 | 9.137106 8.794861 7.559584 0.000000 -0.000019 0.000000 |

For the mode at 433 cm⁻¹ (Ag), the tensor above, which is averaged over the symmetry, has a summed square of 693.7 Å⁴/amu. Times (8πQ/V)², with V = 383.00 Å³, that is 0.4442 for the change in ε∞. The repeat gives 0.4781, which differs by 8%, rounded up. For the mode at 295 cm⁻¹ (Ag), the tensor above, which is averaged over the symmetry, has a summed square of 470 Å⁴/amu. Times (8πQ/V)², with V = 383.00 Å³, that is 0.2201 for the change in ε∞. The repeat gives 0.2248, which differs by 3%, rounded up. The areas are uncertain by about as much.

The error bars are numerical, and rounded up. They leave out the functional's own error, which is usually the larger, and all effects of temperature.

```
Our DFT code, HSE06 with spin, ε∞ of a frozen mode: 32 atoms (Pnma at rest), 6×3×2 k-points, 500 eV, 6.8 min (median of 96 runs) on one NVIDIA H100 GPU
Our DFT code, HSE06 with spin, ε∞ of a frozen mode, from a finer mesh: 32 atoms (Pnma at rest), 9×4×2 k-points, 500 eV, 13.0 min (median of 4 runs) on one NVIDIA H100 GPU
```

## Limits

The polarisability is the static one. Widths are assumed, and overtones and longitudinal lines are left out.
